# The vibrations of Ti2Sn3S7O28

The nominal charges in Ti2Sn3S7O28 are Ti +4, Sn +2, S +6 and O -2. These are the harmonic vibrations of its low states, in a learned interatomic potential.

## S1, at 0.0 meV/atom

Harmonic phonons, in a supercell of 80 atoms: the mean frequency is 14.92 THz and the highest 40.78 THz.
This small supercell only interpolates most wave vectors, so imaginary modes in it are weak evidence of instability. They came out at q = (0, 0.5, 0.5), 2.23i THz (its cell is too large to follow); q = (0.5, 0, 0.5), 2.15i THz (its cell is too large to follow); q = (0, 0.5, 0), 2.12i THz (its cell is too large to follow); q = (0.5, 0, 0), 2.02i THz (its cell is too large to follow).
On the mesh, 1.8% of the modes came out below 0.3i THz. Imaginary modes count as real in what follows.
The zero-point energy is 92.8 meV/atom. The vibrational free energy is 62.3 meV/atom at 300 K and -135.7 at 900 K, with entropies of 2.34 and 4.99 k per atom.

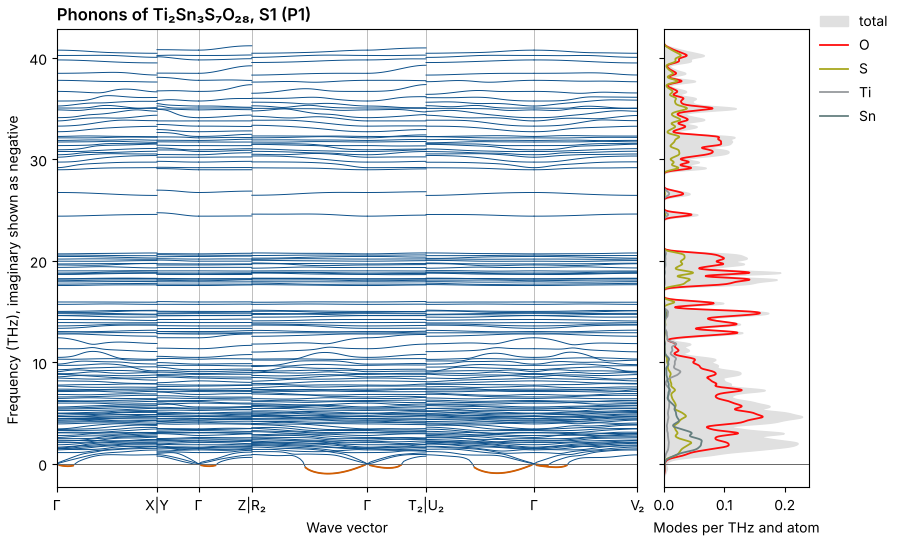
The phonon dispersion of S1, the lowest state, and its density of states by element, from finite displacements in a supercell of 640 atoms in the learned potential, with no splitting of longitudinal and transverse optical modes at Γ. A branch dips to 0.97i THz, but only where it is interpolated: at the wave vectors that the supercell holds, none is imaginary. The search's smaller supercell had given 2.23i THz at q = (0, 0.5, 0.5), which this one doesn't bear out. The top tenth of the frequency range, which ends near 41.2 THz, is 57% O and 43% S by kinetic energy, and the lowest 15% of the modes are 50% O, 28% Sn and 17% S.

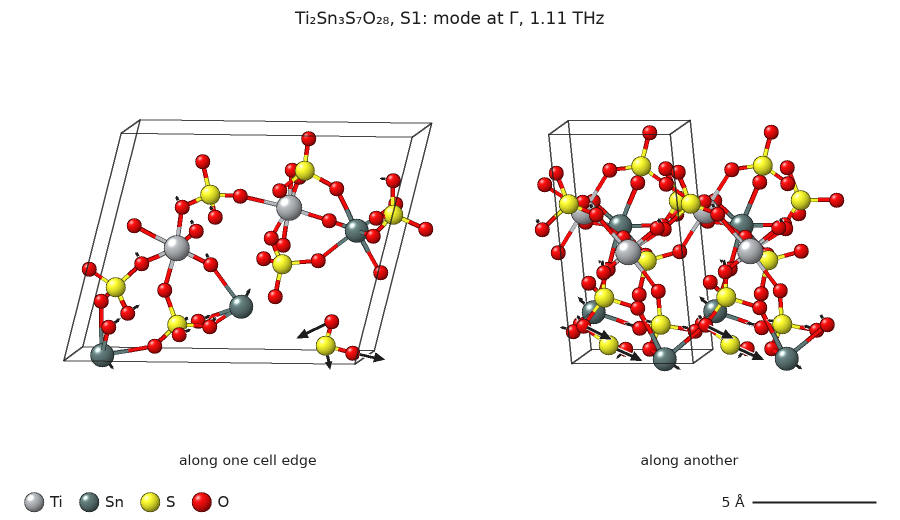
The lowest optical mode at Γ, in S1: 1.11 THz (37 cm⁻¹). By kinetic energy it is 42% O, 29% S and 27% Sn. The arrows give the atoms' displacements, much enlarged and seen along two edges of the cell. Those under 15% of the largest are left out.

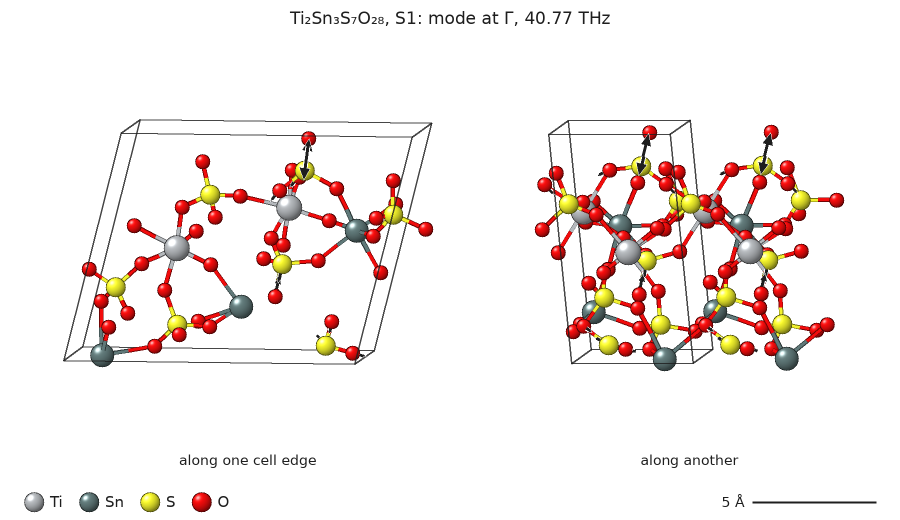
The highest mode at Γ, in S1: 40.77 THz (1360 cm⁻¹). By kinetic energy it is 57% O and 43% S. The arrows give the atoms' displacements, much enlarged and seen along two edges of the cell. Those under 15% of the largest are left out.

## S6, at +1.7 meV/atom

Harmonic phonons, in a supercell of 80 atoms: the mean frequency is 14.91 THz and the highest 40.44 THz.
This small supercell only interpolates most wave vectors, so imaginary modes in it are weak evidence of instability. They came out at q = (0, 0.5, 0.5), 2.68i THz (its cell is too large to follow); q = (0, 0.5, 0), 2.56i THz (its cell is too large to follow); q = (0.5, 0, 0), 2.47i THz (its cell is too large to follow); q = (0.5, 0, 0.5), 2.31i THz (its cell is too large to follow).
On the mesh, 1.5% of the modes came out below 0.3i THz. Imaginary modes count as real in what follows.
The zero-point energy is 92.8 meV/atom. The vibrational free energy is 62.4 meV/atom at 300 K and -135.2 at 900 K, with entropies of 2.33 and 4.99 k per atom.

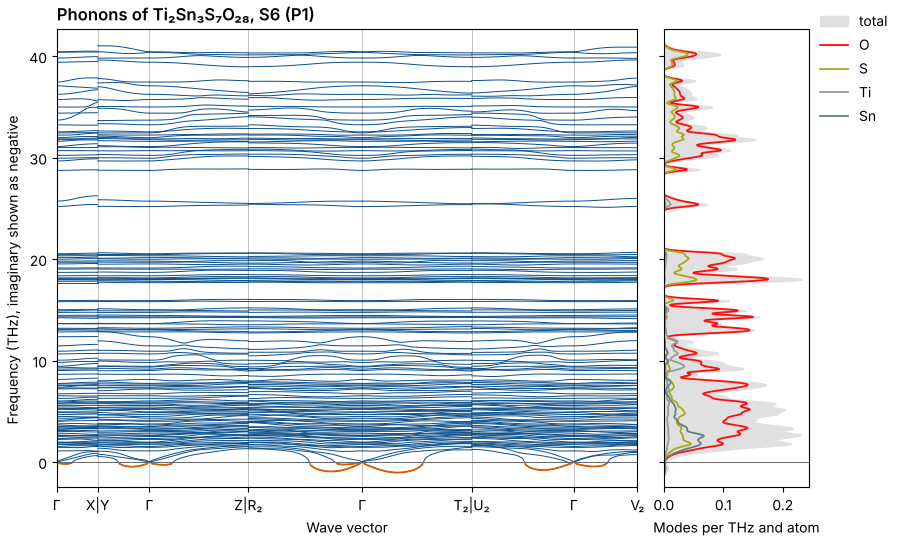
The phonon dispersion of S6, at +1.7 meV/atom, and its density of states by element, from finite displacements in a supercell of 640 atoms in the learned potential, with no splitting of longitudinal and transverse optical modes at Γ. A branch dips to 1.04i THz, but only where it is interpolated: at the wave vectors that the supercell holds, none is imaginary. The search's smaller supercell had given 2.68i THz at q = (0, 0.5, 0.5), which this one doesn't bear out. The top tenth of the frequency range, which ends near 41.0 THz, is 57% O and 42% S by kinetic energy, and the lowest 15% of the modes are 51% O, 28% Sn and 16% S.

## S8, at +2.0 meV/atom

Harmonic phonons, in a supercell of 80 atoms: the mean frequency is 14.91 THz and the highest 40.47 THz.
This small supercell only interpolates most wave vectors, so imaginary modes in it are weak evidence of instability. They came out at q = (0, 0.5, 0), 2.98i THz (its cell is too large to follow); q = (0, 0.5, 0.5), 2.97i THz (its cell is too large to follow); q = (0.5, 0.5, 0), 2.53i THz (its cell is too large to follow); q = (0.5, 0.5, 0.5), 2.51i THz (its cell is too large to follow).
On the mesh, 2.1% of the modes came out below 0.3i THz. Imaginary modes count as real in what follows.
The zero-point energy is 92.8 meV/atom. The vibrational free energy is 61.9 meV/atom at 300 K and -136.9 at 900 K, with entropies of 2.35 and 5.01 k per atom.

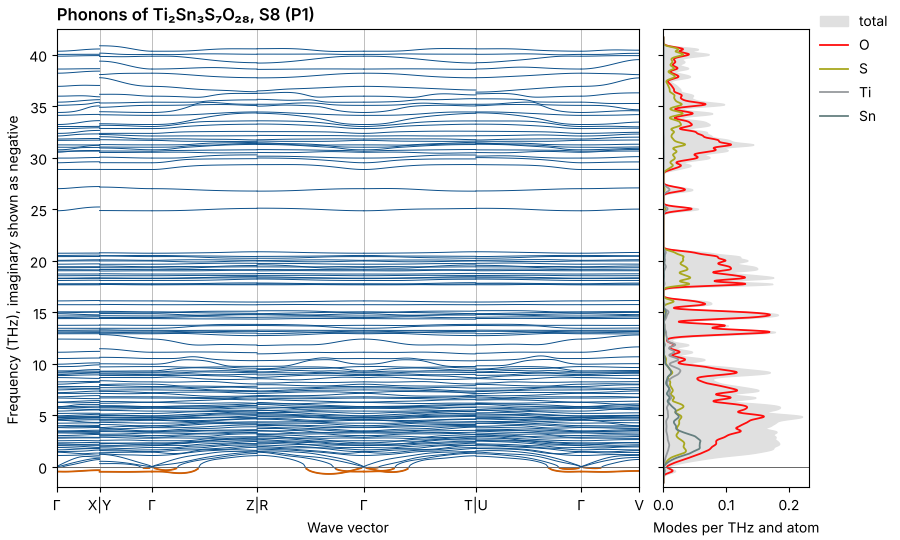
The phonon dispersion of S8, at +2.0 meV/atom, and its density of states by element, from finite displacements in a supercell of 640 atoms in the learned potential, with no splitting of longitudinal and transverse optical modes at Γ. Branches fall to 0.69i THz, but the energy rises when the atoms are moved along the softest, so that may be a roughness of the potential, and is no sound sign of an instability. The top tenth of the frequency range, which ends near 40.9 THz, is 57% O and 43% S by kinetic energy.
